# Inelastic neutron scattering: Ce2CuSi3S9F, polymorph S76

The nominal charges in Ce2CuSi3S9F are Ce +3, Cu +1, Si +4, S -2 and F -1.

The phonons here are calculated in the learned interatomic potential that was used for the structure search.

A neutron that creates a phonon loses that phonon's energy, so the scattering at each momentum transfer Q maps the spectrum. For one mode of angular frequency ω and eigenvector e, the strength is |Σ b·exp(−Q·U·Q/2)·(Q·e)/√m|²·(n + 1)·ħ/(2ω). Σ runs over the primitive cell's N atoms, b is the natural element's coherent scattering length in pymatgen's table, U the atom's mean square displacement, m its mass and n the mode's occupation. The dynamical matrix is taken at Q with the atoms' positions in its phases, so e already holds the phase factor through which the atoms interfere. S(Q, E) is the sum of the strengths in an energy bin, averaged over the directions of Q, and divided by N and by the bin's width. Modes under 0.1 THz are left out.

## Polymorph S76

The phonons are the learned potential's, from a supercell of 2032 atoms. In each of 40 shells of Q, 0.25 1/Å thick, 100 vectors were drawn at random. The table gives S(Q, E) in thousandths of fm² per meV and atom, averaged over ranges of Q in 1/Å. Empty rows are skipped. Below the optical modes the scattering comes from few of the vectors, and is the least sure. Warming fills the low modes, but its thermal factor also weakens every one-phonon line, so the warm spectrum can lie under the cold one at high energies.

| Energy (meV) | 20 K, Q 0 to 2 | 20 K, Q 2 to 4 | 20 K, Q 4 to 6 | 20 K, Q 6 to 8 | 20 K, Q 8 to 10 | 300 K, Q 2 to 10 |
| --- | --- | --- | --- | --- | --- | --- |
| 0.0 to 2.6 | 0.3 | 1.5 | 7.4 | 28.5 | 30.7 | 86.9 |
| 2.6 to 5.2 | 1.7 | 18.9 | 45.6 | 83.7 | 126.4 | 206.6 |
| 5.2 to 7.8 | 2.6 | 24.4 | 61.5 | 116.3 | 169.8 | 194.2 |
| 7.8 to 10.4 | 3.2 | 29.9 | 71.4 | 128.6 | 195.4 | 164.9 |
| 10.4 to 13.0 | 2.0 | 16.7 | 42.6 | 79.1 | 114.6 | 80.4 |
| 13.0 to 15.6 | 2.2 | 14.8 | 37.9 | 69.7 | 97.3 | 61.5 |
| 15.6 to 18.2 | 1.7 | 11.8 | 29.8 | 54.1 | 77.3 | 45.2 |
| 18.2 to 20.8 | 0.8 | 5.8 | 15.6 | 27.9 | 40.7 | 23.3 |
| 20.8 to 23.4 | 0.8 | 6.2 | 15.4 | 28.9 | 41.7 | 22.6 |
| 23.4 to 26.0 | 0.8 | 6.0 | 14.9 | 28.9 | 40.9 | 20.2 |
| 26.0 to 28.6 | 0.9 | 6.9 | 16.8 | 28.5 | 44.0 | 20.0 |
| 28.6 to 31.2 | 0.4 | 3.8 | 9.4 | 16.7 | 25.1 | 11.1 |
| 31.2 to 33.8 | 0.5 | 4.4 | 9.1 | 18.0 | 24.5 | 10.7 |
| 33.8 to 36.4 | 0.7 | 5.5 | 14.6 | 25.4 | 38.7 | 14.7 |
| 36.4 to 39.1 | 0.4 | 3.1 | 8.1 | 14.1 | 21.5 | 7.8 |
| 39.1 to 41.7 | 0.1 | 0.5 | 1.4 | 2.4 | 3.1 | 1.3 |
| 41.7 to 44.3 | 0.2 | 1.0 | 2.9 | 5.1 | 7.3 | 2.5 |
| 46.9 to 49.5 | 0.2 | 0.8 | 2.2 | 3.8 | 6.1 | 2.2 |
| 49.5 to 52.1 | 0.0 | 0.3 | 0.5 | 1.0 | 1.7 | 0.6 |
| 52.1 to 54.7 | 0.1 | 0.6 | 1.5 | 2.9 | 4.4 | 1.6 |
| 54.7 to 57.3 | 0.1 | 0.6 | 2.0 | 2.8 | 5.3 | 1.7 |
| 57.3 to 59.9 | 0.3 | 1.4 | 4.5 | 7.2 | 11.0 | 4.1 |
| 62.5 to 65.1 | 0.2 | 0.9 | 2.9 | 5.0 | 7.5 | 2.9 |
| 65.1 to 67.7 | 0.2 | 1.0 | 3.1 | 4.8 | 8.6 | 3.0 |
| 67.7 to 70.3 | 0.3 | 1.3 | 3.9 | 6.1 | 9.2 | 3.5 |
| 70.3 to 72.9 | 0.4 | 1.5 | 5.0 | 7.2 | 12.6 | 4.5 |
| 72.9 to 75.5 | 0.2 | 1.0 | 3.1 | 5.0 | 7.6 | 2.8 |
| 75.5 to 78.1 | 0.2 | 0.8 | 2.3 | 3.9 | 6.1 | 2.2 |
| 106.7 to 109.3 | 0.0 | 0.2 | 0.4 | 0.8 | 1.8 | 0.4 |
| 109.3 to 111.9 | 0.2 | 1.8 | 2.9 | 7.4 | 8.0 | 2.8 |

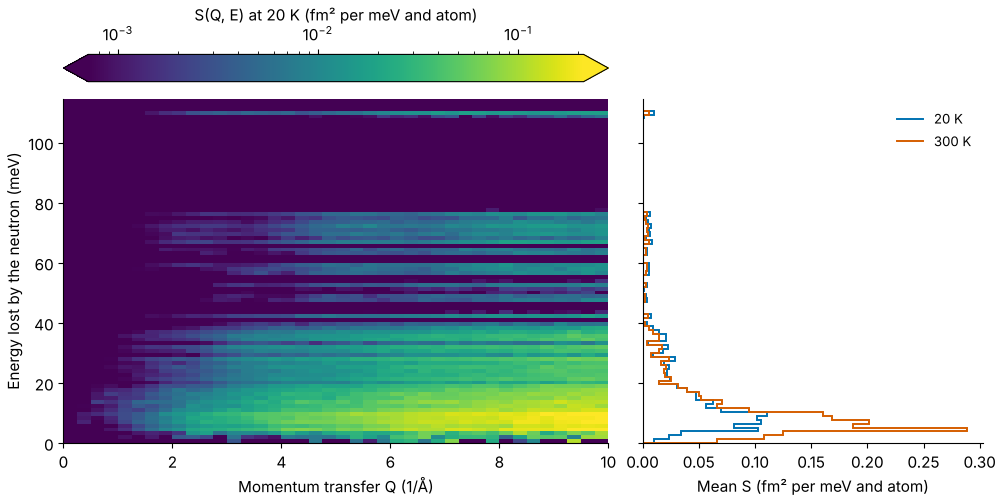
The coherent one-phonon scattering by a powder of S76 at 20 K (left, on a logarithmic scale), and its mean over Q from 2 to 10 1/Å at two temperatures (right). The speckle comes from sampling 100 vectors in each shell of Q.

These are the peaks of the mean spectrum at 20 K. A peak is a bin, 1.30 meV wide, that stands over three combined standard errors above the dip between it and any higher one. The search starts after the first bin that lies wholly above 0.1 THz, and at most the ten highest are listed.

| Energy (meV) | THz | S (fm² per meV and atom) | Standard error of S over ten batches of directions |
| --- | --- | --- | --- |
| 4.6 | 1.10 | 0.1027 | ±0.0033 |
| 9.8 | 2.36 | 0.1109 | ±0.0019 |
| 13.7 | 3.30 | 0.0626 | ±0.0016 |
| 21.5 | 5.19 | 0.0248 | ±0.0004 |
| 25.4 | 6.14 | 0.0239 | ±0.0006 |
| 28.0 | 6.77 | 0.0289 | ±0.0006 |
| 31.9 | 7.71 | 0.0230 | ±0.0003 |
| 34.5 | 8.34 | 0.0211 | ±0.0004 |
| 67.0 | 16.21 | 0.0088 | ±0.0002 |
| 110.0 | 26.60 | 0.0101 | ±0.0003 |

## Limits

As a test, six supercells were drawn from the harmonic phonons' own distribution of displacements, with zero-point motion. This is the rms force that the harmonic constants miss in them, as a share of the whole, at the first of 100, 300 and 600 K where it passes 40%. The test's supercell is smaller than the phonons', and has harmonic constants of its own. A large share need not shift an element's mean frequency much.

| T (K) | All atoms of S76 | F | Si | S | Cu | Ce |
| --- | --- | --- | --- | --- | --- | --- |
| 300 | 25% | 29% | 22% | 24% | 41% | 32% |

The bars cover the sampling alone. Incoherent scattering, absorption, scattering by several phonons and the modes' widths are left out, as is which Q and E an instrument can reach. For Cu in S76 41% of the rms force isn't harmonic at 300 K, so that element's motion is rough from there. No separate long-range electric term is added to the phonons, so the splitting of longitudinal from transverse optical modes is missing at Γ and rough near it. The potential has no spins, and magnetic scattering is left out.
